# The orderings of Na9CaCu9Hg6Pd2Br36 on framework F1

The nominal charges in Na9CaCu9Hg6Pd2Br36 are Na +1, Ca +2, Cu +1, Hg +2, Pd +2 and Br -1. This lists ways in which its elements can be arranged on one framework, each relaxed, atoms and cell together. These energies come from a learned interatomic potential, not from DFT, and are for static structures at zero pressure.

Framework F1 was taken from state S1. In its cell of 63 atoms, Ca, Pd and Hg share sites, which gives 252 arrangements. With the shared sites taken as alike it has space group P1, and 1 symmetry operations map the cell on itself. Symmetry leaves 252 distinct ones, and all were relaxed. In 39 the atoms left the framework as they relaxed.

The mean cell, in Å and degrees: a 11.811, b 12.260, c 14.353, α 106.9, β 104.9, γ 109.9
Its other atoms, in fractional coordinates:
Na 0.885 0.079 0.855
Na 0.724 0.573 0.510
Na 0.385 0.575 0.847
Na 0.716 0.900 0.508
Na 0.739 0.242 0.517
Na 0.895 0.729 0.852
Na 0.560 0.066 0.170
Na 0.229 0.095 0.523
Na 0.574 0.415 0.177
Cu 0.888 0.471 0.008
Cu 0.215 0.793 0.681
Cu 0.519 0.159 0.864
Cu 0.424 0.256 0.337
Cu 0.204 0.803 0.205
Cu 0.312 0.535 0.494
Cu 0.201 0.451 0.205
Cu 0.153 0.088 0.192
Cu 0.188 0.694 0.955
Br 0.007 0.996 0.009
Br 0.784 0.141 0.679
Br 0.464 0.788 0.517
Br 0.980 0.981 0.525
Br 0.007 0.340 0.025
Br 0.781 0.480 0.678
Br 0.477 0.135 0.516
Br 0.999 0.324 0.530
Br 0.023 0.682 0.028
Br 0.789 0.815 0.682
Br 0.452 0.437 0.499
Br 0.997 0.666 0.536
Br 0.312 0.646 0.673
Br 0.138 0.827 0.353
Br 0.822 0.479 0.161
Br 0.322 0.670 0.217
Br 0.325 0.006 0.692
Br 0.085 0.113 0.335
Br 0.758 0.778 0.136
Br 0.322 0.017 0.212
Br 0.340 0.332 0.700
Br 0.127 0.467 0.346
Br 0.799 0.132 0.140
Br 0.307 0.313 0.185
Br 0.668 0.325 0.343
Br 0.437 0.483 0.017
Br 0.125 0.143 0.820
Br 0.663 0.353 0.869
Br 0.668 0.665 0.338
Br 0.426 0.801 0.021
Br 0.113 0.480 0.819
Br 0.640 0.680 0.849
Br 0.663 0.988 0.337
Br 0.460 0.158 0.015
Br 0.148 0.817 0.836
Br 0.629 0.005 0.854
The shared sites:
1 0.533 0.735 0.172
2 0.548 0.054 0.666
3 0.561 0.757 0.699
4 0.183 0.383 0.946
5 0.563 0.406 0.696
6 0.892 0.890 0.329
7 0.911 0.228 0.335
8 0.992 0.611 0.350
9 0.212 0.055 0.963

Each line gives the elements on the shared sites in that order, the space group before relaxing if it isn't P1, the number of arrangements that symmetry makes the same as this one, the relaxed volume in Å³/atom, and the energy in meV per atom above the lowest state of Na9CaCu9Hg6Pd2Br36 that the search found. These are the 100 lowest of the 252, in no order.

Hg Ca Hg Pd Hg Pd Hg Hg Hg, ×1, 27.46, +13.5
Hg Hg Hg Hg Hg Pd Hg Pd Ca, ×1, 27.36, +17.9
Hg Pd Hg Ca Hg Pd Hg Hg Hg, ×1, 27.39, +14.1
Hg Hg Pd Hg Ca Hg Hg Hg Pd, ×1, 27.46, +11.3, left the framework
Hg Hg Pd Hg Pd Ca Hg Hg Hg, ×1, 27.06, +17.0
Hg Hg Pd Hg Hg Hg Pd Hg Ca, ×1, 27.18, +15.6
Hg Pd Pd Hg Ca Hg Hg Hg Hg, ×1, 27.34, +6.5
Pd Hg Hg Hg Hg Pd Hg Hg Ca, ×1, 27.27, +18.6
Hg Hg Ca Hg Pd Pd Hg Hg Hg, ×1, 27.22, +18.4
Pd Pd Hg Hg Ca Hg Hg Hg Hg, ×1, 27.27, +16.2
Hg Hg Pd Pd Ca Hg Hg Hg Hg, ×1, 27.42, +10.5
Hg Hg Pd Hg Hg Pd Hg Hg Ca, ×1, 27.38, +9.2
Hg Ca Hg Hg Hg Pd Hg Hg Pd, ×1, 26.97, +12.4, left the framework
Hg Ca Pd Pd Hg Hg Hg Hg Hg, ×1, 27.29, +9.2
Ca Hg Hg Hg Pd Hg Hg Hg Pd, ×1, 27.27, +13.4, left the framework
Hg Pd Pd Ca Hg Hg Hg Hg Hg, ×1, 27.34, +7.2
Hg Hg Hg Hg Hg Pd Pd Hg Ca, ×1, 27.38, +18.7
Pd Pd Hg Ca Hg Hg Hg Hg Hg, ×1, 27.29, +17.3
Hg Pd Hg Hg Pd Hg Hg Ca Hg, ×1, 27.33, +19.7
Hg Hg Pd Ca Hg Hg Hg Hg Pd, ×1, 27.05, +17.8
Hg Pd Hg Hg Ca Pd Hg Hg Hg, ×1, 27.25, +12.2
Pd Hg Pd Hg Hg Hg Hg Hg Ca, ×1, 27.25, +13.9
Hg Pd Hg Pd Hg Hg Hg Hg Ca, ×1, 27.46, +18.5
Ca Pd Hg Hg Pd Hg Hg Hg Hg, ×1, 27.17, +7.0
Pd Ca Hg Hg Hg Hg Hg Hg Pd, ×1, 27.09, +18.4
Hg Hg Hg Hg Pd Hg Hg Ca Pd, ×1, 27.55, +18.9, left the framework
Hg Hg Hg Pd Ca Pd Hg Hg Hg, ×1, 27.41, +15.5
Hg Pd Hg Ca Hg Hg Hg Pd Hg, ×1, 27.39, +19.0, left the framework
Pd Hg Ca Hg Pd Hg Hg Hg Hg, ×1, 27.20, +19.6
Hg Ca Pd Hg Hg Hg Hg Hg Pd, ×1, 27.18, +12.3
Ca Pd Pd Hg Hg Hg Hg Hg Hg, ×1, 27.42, 0.0
Hg Hg Hg Ca Pd Hg Hg Hg Pd, ×1, 27.57, +17.1
Hg Hg Pd Hg Pd Hg Hg Hg Ca, ×1, 27.11, +11.6
Hg Hg Pd Hg Hg Ca Pd Hg Hg, ×1, 27.35, +17.7
Ca Hg Pd Pd Hg Hg Hg Hg Hg, ×1, 27.41, +3.9
Hg Hg Pd Hg Hg Hg Hg Ca Pd, ×1, 27.51, +15.6, left the framework
Hg Pd Hg Ca Pd Hg Hg Hg Hg, ×1, 27.08, +13.2
Hg Hg Pd Pd Hg Hg Hg Ca Hg, ×1, 27.54, +18.7
Ca Hg Pd Hg Hg Hg Hg Hg Pd, ×1, 27.14, +7.8
Hg Hg Ca Hg Hg Pd Pd Hg Hg, ×1, 27.55, +19.5
Hg Pd Ca Hg Hg Hg Hg Hg Pd, ×1, 27.14, +14.3
Hg Pd Pd Hg Hg Hg Hg Ca Hg, ×1, 27.57, +11.9, left the framework
Ca Pd Hg Hg Hg Hg Hg Pd Hg, ×1, 27.61, +19.6
Hg Hg Pd Pd Hg Hg Ca Hg Hg, ×1, 27.26, +17.5
Ca Hg Hg Hg Hg Hg Pd Hg Pd, ×1, 27.14, +19.2
Hg Hg Pd Hg Hg Ca Hg Pd Hg, ×1, 27.34, +18.2
Ca Pd Hg Hg Hg Pd Hg Hg Hg, ×1, 27.41, +9.6
Hg Pd Pd Hg Hg Hg Ca Hg Hg, ×1, 27.27, +15.9
Pd Hg Ca Hg Hg Pd Hg Hg Hg, ×1, 27.34, +20.0
Hg Hg Hg Hg Pd Pd Hg Hg Ca, ×1, 27.20, +17.7
Ca Hg Hg Hg Hg Pd Hg Hg Pd, ×1, 27.05, +13.8
Pd Hg Pd Hg Hg Ca Hg Hg Hg, ×1, 27.22, +19.2
Ca Pd Hg Hg Hg Hg Pd Hg Hg, ×1, 27.30, +15.6
Hg Pd Hg Pd Hg Ca Hg Hg Hg, ×1, 27.42, +16.9
Ca Hg Hg Pd Hg Hg Pd Hg Hg, ×1, 27.17, +17.3, left the framework
Hg Hg Pd Ca Hg Hg Hg Pd Hg, ×1, 27.30, +17.0, left the framework
Hg Pd Pd Hg Hg Hg Hg Hg Ca, ×1, 27.40, +5.2
Hg Hg Hg Ca Hg Pd Pd Hg Hg, ×1, 27.14, +19.7
Hg Pd Ca Hg Pd Hg Hg Hg Hg, ×1, 27.11, +15.2
Ca Hg Pd Hg Pd Hg Hg Hg Hg, ×1, 27.17, +6.8
Hg Hg Pd Hg Ca Pd Hg Hg Hg, ×1, 27.25, +10.8
Hg Hg Pd Pd Hg Hg Hg Hg Ca, ×1, 27.50, +18.8
Pd Pd Hg Hg Hg Hg Hg Hg Ca, ×1, 27.35, +14.3
Hg Pd Hg Ca Hg Hg Hg Hg Pd, ×1, 27.22, +16.9
Hg Hg Pd Hg Pd Hg Hg Ca Hg, ×1, 27.32, +19.7
Pd Hg Pd Ca Hg Hg Hg Hg Hg, ×1, 27.21, +16.8
Hg Hg Pd Hg Ca Hg Pd Hg Hg, ×1, 27.14, +18.2
Pd Ca Pd Hg Hg Hg Hg Hg Hg, ×1, 27.30, +13.1
Pd Hg Pd Hg Ca Hg Hg Hg Hg, ×1, 27.24, +15.2
Hg Pd Hg Hg Hg Pd Hg Hg Ca, ×1, 27.43, +10.6
Hg Hg Pd Ca Hg Hg Pd Hg Hg, ×1, 27.11, +17.1
Ca Hg Hg Hg Pd Pd Hg Hg Hg, ×1, 27.13, +16.9
Hg Ca Pd Hg Hg Pd Hg Hg Hg, ×1, 27.28, +11.2
Hg Pd Hg Hg Hg Hg Pd Hg Ca, ×1, 27.26, +17.7
Hg Pd Hg Hg Pd Ca Hg Hg Hg, ×1, 27.16, +17.8
Hg Pd Hg Hg Ca Hg Hg Hg Pd, ×1, 27.26, +18.7
Hg Hg Pd Ca Hg Pd Hg Hg Hg, ×1, 27.31, +13.8
Pd Ca Hg Hg Hg Pd Hg Hg Hg, ×1, 27.36, +19.7
Ca Hg Hg Hg Pd Hg Pd Hg Hg, ×1, 27.00, +17.9, left the framework
Hg Pd Pd Hg Hg Ca Hg Hg Hg, ×1, 27.38, +7.7
Ca Hg Hg Hg Hg Pd Hg Pd Hg, ×1, 27.43, +17.6
Hg Ca Hg Hg Pd Pd Hg Hg Hg, ×1, 27.47, +17.3
Hg Hg Ca Hg Hg Pd Hg Hg Pd, ×1, 27.09, +15.0
Hg Hg Pd Pd Hg Ca Hg Hg Hg, ×1, 27.50, +12.5
Ca Hg Pd Hg Hg Hg Pd Hg Hg, ×1, 27.27, +12.3
Hg Ca Hg Hg Pd Hg Pd Hg Hg, ×1, 27.33, +19.9, left the framework
Hg Hg Pd Hg Hg Ca Hg Hg Pd, ×1, 27.04, +17.4
Hg Hg Ca Pd Hg Pd Hg Hg Hg, ×1, 27.42, +15.6
Ca Hg Pd Hg Hg Pd Hg Hg Hg, ×1, 27.25, +9.7
Hg Pd Ca Hg Hg Pd Hg Hg Hg, ×1, 27.52, +12.1
Hg Ca Pd Hg Pd Hg Hg Hg Hg, ×1, 27.26, +10.6
Ca Hg Pd Hg Hg Hg Hg Pd Hg, ×1, 27.27, +20.0
Pd Ca Hg Hg Pd Hg Hg Hg Hg, ×1, 27.44, +18.0
Ca Pd Hg Hg Hg Hg Hg Hg Pd, ×1, 27.19, +7.7
Hg Pd Hg Pd Hg Hg Hg Ca Hg, ×1, 27.79, +16.4, left the framework
Hg Hg Pd Ca Pd Hg Hg Hg Hg, ×1, 27.25, +12.4
Hg Pd Hg Hg Hg Hg Hg Ca Pd, ×1, 27.31, +16.0, left the framework
Ca Pd Hg Pd Hg Hg Hg Hg Hg, ×1, 27.30, +14.5
Hg Pd Hg Hg Pd Hg Hg Hg Ca, ×1, 27.15, +11.6
Pd Pd Ca Hg Hg Hg Hg Hg Hg, ×1, 27.33, +15.8

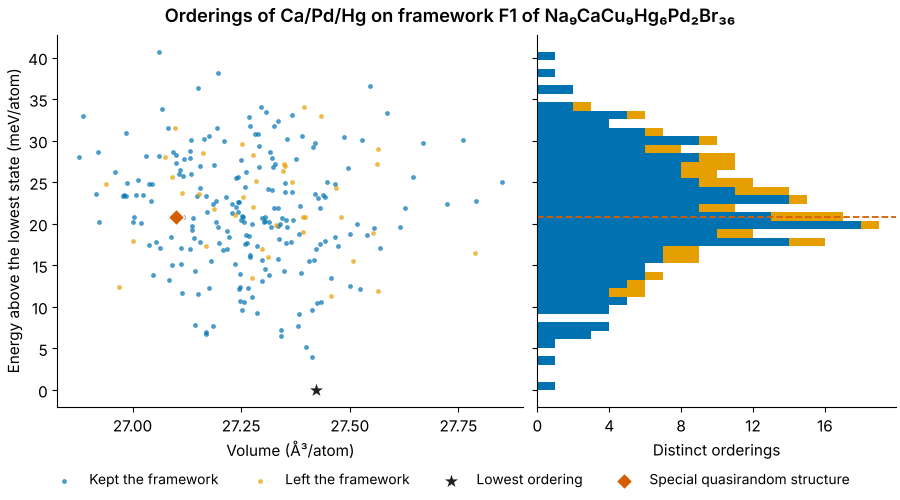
The 252 distinct orderings of Ca/Pd/Hg in the 63-atom cell of framework F1 lie from 0.0 to +40.7 meV/atom once relaxed. The special quasirandom structure lies at +20.8. The mean over all arrangements is +21.5. In 39 the atoms left the framework.
